# Thermal expansion and heat capacity: La2Cr5O18, polymorph S2

The nominal charges in La2Cr5O18 are La +3, Cr +6 and O -2.

The phonons here are calculated in the learned interatomic potential that was used for the structure search.

A harmonic crystal doesn't expand. A real one does because its frequencies change with strain, so that straining it can lower the phonons' free energy at the cost of some elastic energy. Two routes are taken. The first expands to first order about the static structure, which gives every direction. The second finds the least of the free energy over several volumes, which also gives the bulk modulus against temperature, but it keeps the static shape of the cell at each volume. Neither includes the change of frequency that the phonons' own amplitudes bring.

## Polymorph S2

The structure (Cm, 25 atoms) was taken from DFT and relaxed again in the learned potential, since phonons need a structure at rest in the forces that are used. Its volume went from 15.098 to 15.272 Å³ per atom, a change of 1.2%, and the furthest that an atom moved within the cell was 0.050 Å. The conventional cell is then a = 12.844, b = 12.477 and c = 5.155 Å, with α = 90.0°, β = 112.4° and γ = 90.0°.

The force constants come from moving each of the 25 atoms of the primitive cell by ±0.02 Å along three axes, in a supercell of 2925 atoms whose shortest repeat is 36.1 Å. On a mesh of 12×8×8 wave vectors, which avoids Γ, the frequencies reach 31.17 THz and average 12.01 THz. As interpolated, the lowest is imaginary, at 0.58i THz, and the 0.09% of the modes that are imaginary or under 0.1 THz are left out of every sum.

The softest interpolated modes were calculated again in supercells that hold their wave vectors, which are given in the conventional cell's reciprocal axes.

| q | Atoms in the supercell | Lowest mode as interpolated (THz) | Calculated directly (THz) |
| --- | --- | --- | --- |
| (0, 0, −1/2) | 50 | 0.64i | 0.60i |

The mesh's modes are spread as follows, per atom of the crystal. Each mode is divided among the elements by their shares of its kinetic energy.

| Frequency (THz) | All | O | Cr | La |
| --- | --- | --- | --- | --- |
| 0.00 to 1.04 | 0.0345 | 0.0137 | 0.0079 | 0.0129 |
| 1.04 to 2.08 | 0.1547 | 0.0782 | 0.0403 | 0.0361 |
| 2.08 to 3.12 | 0.2636 | 0.1482 | 0.0622 | 0.0533 |
| 3.12 to 4.16 | 0.3052 | 0.1955 | 0.0661 | 0.0436 |
| 4.16 to 5.20 | 0.2392 | 0.1448 | 0.0413 | 0.0530 |
| 5.20 to 6.23 | 0.1299 | 0.0866 | 0.0219 | 0.0214 |
| 6.23 to 7.27 | 0.1253 | 0.1025 | 0.0150 | 0.0078 |
| 7.27 to 8.31 | 0.1575 | 0.1244 | 0.0263 | 0.0068 |
| 8.31 to 9.35 | 0.0275 | 0.0204 | 0.0063 | 0.0007 |
| 9.35 to 10.39 | 0.1169 | 0.1059 | 0.0103 | 0.0007 |
| 10.39 to 11.43 | 0.4146 | 0.3562 | 0.0574 | 0.0010 |
| 11.43 to 12.47 | 0.1885 | 0.1575 | 0.0302 | 0.0008 |
| 12.47 to 13.51 | 0.0156 | 0.0141 | 0.0015 | 0.0000 |
| 13.51 to 14.55 | 0.0244 | 0.0215 | 0.0028 | 0.0001 |
| 16.63 to 17.67 | 0.0800 | 0.0438 | 0.0361 | 0.0001 |
| 21.82 to 22.86 | 0.0157 | 0.0120 | 0.0037 | 0.0000 |
| 22.86 to 23.90 | 0.0636 | 0.0472 | 0.0164 | 0.0001 |
| 23.90 to 24.94 | 0.0354 | 0.0265 | 0.0089 | 0.0001 |
| 24.94 to 25.98 | 0.0452 | 0.0394 | 0.0058 | 0.0000 |
| 25.98 to 27.02 | 0.0364 | 0.0235 | 0.0128 | 0.0000 |
| 27.02 to 28.06 | 0.1048 | 0.0876 | 0.0172 | 0.0000 |
| 28.06 to 29.10 | 0.2596 | 0.1925 | 0.0670 | 0.0001 |
| 29.10 to 30.14 | 0.0507 | 0.0396 | 0.0111 | 0.0000 |
| 30.14 to 31.17 | 0.1085 | 0.0773 | 0.0312 | 0.0000 |

### Heat capacity and entropy

With x = hν/kT, a mode adds k·x²eˣ/(eˣ − 1)² to the heat capacity, k[x/(eˣ − 1) − ln(1 − e⁻ˣ)] to the entropy, and hν/2 + kT ln(1 − e⁻ˣ) to the free energy. These are averaged over the mesh, and given per atom. The mean square frequency is 235.81 THz², which corresponds to a Debye temperature of (h/k)·√(5⟨ν²⟩/3) = 951 K.

| T (K) | Free energy (meV) | Energy (meV) | Entropy (k) | Cv (k) | Cv (J/(g K)) |
| --- | --- | --- | --- | --- | --- |
| 0 | 74.51 | 74.51 | 0.0000 | 0.0000 | 0.0000 |
| 30 | 74.42 | 74.70 | 0.1082 | 0.2373 | 0.0597 |
| 40 | 74.29 | 74.97 | 0.1968 | 0.3858 | 0.0971 |
| 50 | 74.08 | 75.37 | 0.2985 | 0.5294 | 0.1333 |
| 75 | 73.14 | 76.86 | 0.5748 | 0.8448 | 0.2127 |
| 100 | 71.60 | 78.97 | 0.8551 | 1.1094 | 0.2792 |
| 125 | 69.46 | 81.61 | 1.1272 | 1.3303 | 0.3349 |
| 150 | 66.75 | 84.68 | 1.3864 | 1.5128 | 0.3808 |
| 200 | 59.74 | 91.83 | 1.8624 | 1.7946 | 0.4517 |
| 250 | 50.78 | 100.04 | 2.2867 | 2.0074 | 0.5053 |
| 300 | 40.09 | 109.07 | 2.6681 | 2.1762 | 0.5478 |
| 350 | 27.84 | 118.75 | 3.0142 | 2.3119 | 0.5819 |
| 400 | 14.16 | 128.95 | 3.3303 | 2.4211 | 0.6094 |
| 450 | −0.82 | 139.58 | 3.6207 | 2.5091 | 0.6316 |
| 500 | −17.01 | 150.55 | 3.8889 | 2.5803 | 0.6495 |
| 600 | −52.64 | 173.27 | 4.3693 | 2.6855 | 0.6760 |
| 700 | −92.14 | 196.74 | 4.7890 | 2.7572 | 0.6940 |
| 800 | −135.04 | 220.73 | 5.1606 | 2.8075 | 0.7067 |
| 900 | −180.97 | 245.09 | 5.4935 | 2.8440 | 0.7159 |
| 1000 | −229.62 | 269.72 | 5.7946 | 2.8711 | 0.7227 |

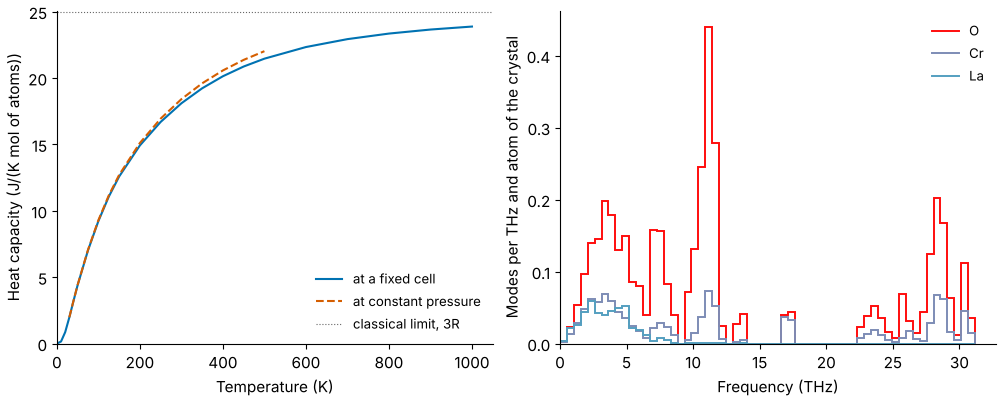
The lattice's heat capacity in S2 (left), and the density of the phonons from which it comes, divided among the elements by their shares of each mode's kinetic energy (right). The curve at constant pressure ends before the strain from warming passes 1.7% in the mean or 3% in one direction.

### Stiffness

The cell was strained by ±0.6% in each of the six Voigt directions, with shears as engineering strains, and its atoms were relaxed each time. x, y and z are the Cartesian axes in which the conventional cell's unit vectors are a = (−1.000, 0.000, 0.000), b = (0.000, 1.000, 0.000), c = (0.382, 0.000, −0.924). Stresses are in GPa, and positive in tension.

| Strain | xx | yy | zz | yz | xz | xy | Energy (meV/atom) | Largest shift (Å) |
| --- | --- | --- | --- | --- | --- | --- | --- | --- |
| +xx | 0.479 | 0.161 | 0.106 | 0.000 | 0.087 | 0.000 | 0.138 | 0.015 |
| −xx | −0.495 | −0.169 | −0.114 | 0.000 | −0.089 | 0.000 | 0.141 | 0.015 |
| +yy | 0.163 | 0.467 | 0.167 | 0.000 | 0.038 | 0.000 | 0.134 | 0.028 |
| −yy | −0.168 | −0.472 | −0.172 | 0.000 | −0.039 | 0.000 | 0.135 | 0.027 |
| +zz | 0.108 | 0.167 | 0.216 | 0.000 | 0.060 | 0.000 | 0.062 | 0.026 |
| −zz | −0.113 | −0.172 | −0.219 | 0.000 | −0.060 | 0.000 | 0.062 | 0.026 |
| +yz | 0.001 | 0.003 | 0.000 | 0.143 | 0.000 | −0.012 | 0.041 | 0.032 |
| −yz | 0.001 | 0.003 | 0.000 | −0.143 | 0.000 | 0.012 | 0.041 | 0.032 |
| +xz | 0.086 | 0.038 | 0.059 | 0.000 | 0.156 | 0.000 | 0.045 | 0.010 |
| −xz | −0.090 | −0.039 | −0.061 | 0.000 | −0.155 | 0.000 | 0.045 | 0.011 |
| +xy | 0.000 | 0.001 | 0.000 | −0.012 | 0.000 | 0.102 | 0.030 | 0.016 |
| −xy | 0.000 | 0.001 | 0.000 | 0.012 | 0.000 | −0.102 | 0.030 | 0.016 |

Each column of the stiffness is the difference between two such stresses over 0.012. So C₁₁ = (0.479 − (−0.495))/0.012 = 81.1 GPa. Making the matrix symmetric and giving it the relaxed structure's symmetry changes no entry by more than 0.1 GPa.

| C (GPa) | xx | yy | zz | yz | xz | xy |
| --- | --- | --- | --- | --- | --- | --- |
| xx | 81.1 | 27.5 | 18.4 | 0.0 | 14.7 | 0.0 |
| yy | 27.5 | 78.2 | 28.2 | 0.0 | 6.4 | 0.0 |
| zz | 18.4 | 28.2 | 36.2 | 0.0 | 10.0 | 0.0 |
| yz | 0.0 | 0.0 | 0.0 | 23.9 | 0.0 | −2.0 |
| xz | 14.7 | 6.4 | 10.0 | 0.0 | 25.9 | 0.0 |
| xy | 0.0 | 0.0 | 0.0 | −2.0 | 0.0 | 17.1 |

Its least eigenvalue is 16.5 GPa, so it resists every strain. Its inverse is the compliance S, and one over the sum of S's upper left nine entries is the static bulk modulus under even pressure, 27.4 GPa.

### Grüneisen parameters

The force constants were calculated again in each of the twelve strained cells. A mode with eigenvector e and angular frequency ω then has γᵢ = −⟨e|∂D/∂εᵢ|e⟩/(2ω²) = −∂ln ω/∂εᵢ, where D is the dynamical matrix, and its volume parameter is the mean of γ along x, y and z. The optical modes at Γ are these. Each tensor is given the relaxed structure's symmetry, since a supercell can have less. Modes within 0.005 THz share their mean. No separate long-range electric term is added to the phonons, so the splitting of longitudinal from transverse optical modes is missing at Γ and rough near it.

| Mode | THz | Mostly | γ xx | γ yy | γ zz | γ volume |
| --- | --- | --- | --- | --- | --- | --- |
| 4 | 1.23 | O 70% | −3.96 | 2.49 | −4.22 | −1.90 |
| 5 | 1.30 | O 68% | −4.19 | −1.65 | −3.58 | −3.14 |
| 6 | 1.76 | O 69% | 0.20 | 8.77 | 2.07 | 3.68 |
| 7 | 2.35 | O 64% | 1.13 | −1.79 | −1.01 | −0.55 |
| 8 | 2.57 | La 52% | −0.61 | 0.77 | 0.68 | 0.28 |
| 9 | 2.68 | O 66% | −0.87 | 0.49 | −1.69 | −0.69 |
| 10 | 2.70 | O 69% | −0.03 | −0.46 | −0.98 | −0.49 |
| 11 | 2.90 | O 42% | −0.37 | 1.53 | 0.54 | 0.57 |
| 12 | 3.06 | O 75% | 0.25 | 0.60 | 0.29 | 0.38 |
| 13 | 3.09 | O 66% | 0.56 | 1.37 | 2.28 | 1.40 |
| 14 | 3.34 | O 59% | 2.68 | 0.93 | 1.12 | 1.58 |
| 15 | 3.63 | O 46% | 1.57 | 1.91 | 1.13 | 1.54 |
| 16 | 3.67 | O 58% | 1.65 | 0.63 | 1.64 | 1.31 |
| 17 | 3.88 | O 71% | 1.99 | 0.75 | 1.39 | 1.38 |
| 18 | 4.06 | O 81% | 0.81 | 2.03 | 1.80 | 1.55 |
| 19 | 4.09 | O 70% | 1.06 | 2.53 | 2.28 | 1.96 |
| 20 | 4.17 | O 61% | 1.31 | 2.49 | 1.83 | 1.88 |
| 21 | 4.27 | O 47% | 2.16 | 1.55 | 1.18 | 1.63 |
| 22 | 4.35 | O 43% | 2.05 | 1.44 | 1.67 | 1.72 |
| 23 | 4.84 | O 55% | 1.50 | 2.90 | 1.65 | 2.02 |
| 24 | 4.89 | O 59% | 2.07 | 1.15 | 0.60 | 1.27 |
| 25 | 4.90 | O 71% | 2.07 | 1.15 | 0.60 | 1.27 |
| 26 | 5.21 | O 57% | 1.75 | 1.54 | 1.51 | 1.60 |
| 27 | 5.60 | O 60% | 2.34 | 1.77 | 0.75 | 1.62 |
| 28 | 5.67 | O 73% | 1.91 | 1.82 | 1.06 | 1.59 |
| 29 | 6.10 | O 85% | 2.83 | 2.06 | 1.37 | 2.08 |
| 30 | 7.05 | O 88% | −0.35 | −0.35 | 0.12 | −0.19 |
| 31 | 7.16 | O 85% | −0.10 | 0.19 | 0.43 | 0.17 |
| 32 | 7.32 | O 84% | 0.44 | 0.15 | 0.13 | 0.24 |
| 33 | 7.32 | O 78% | −0.07 | −0.44 | 0.07 | −0.15 |
| 34 | 7.79 | O 80% | 0.95 | 1.83 | 1.08 | 1.29 |
| 35 | 7.96 | O 77% | 0.11 | 1.09 | 1.05 | 0.75 |
| 36 | 8.74 | O 74% | −0.12 | 1.16 | 0.48 | 0.51 |
| 37 | 9.67 | O 94% | 0.04 | 0.49 | −0.27 | 0.09 |
| 38 | 10.15 | O 93% | −0.04 | 0.46 | 0.10 | 0.17 |
| 39 | 10.26 | O 89% | 0.18 | 0.34 | 0.40 | 0.31 |
| 40 | 10.42 | O 89% | 0.40 | 0.42 | 0.56 | 0.46 |
| 41 | 10.78 | O 92% | 0.42 | 0.34 | 0.19 | 0.32 |
| 42 | 10.84 | O 73% | 0.11 | −0.44 | 0.05 | −0.09 |
| 43 | 10.91 | O 88% | 0.54 | 0.00 | 0.16 | 0.23 |
| 44 | 11.01 | O 84% | 0.63 | 0.00 | 0.10 | 0.24 |
| 45 | 11.05 | O 85% | 0.36 | −0.33 | −0.09 | −0.02 |
| 46 | 11.09 | O 86% | −0.08 | −0.17 | 0.43 | 0.06 |
| 47 | 11.18 | O 87% | 0.14 | 0.08 | 0.18 | 0.13 |
| 48 | 11.20 | O 83% | 0.36 | 0.13 | 0.21 | 0.23 |
| 49 | 11.40 | O 86% | 0.50 | 0.07 | 0.12 | 0.23 |
| 50 | 11.51 | O 89% | 1.02 | 0.28 | 0.19 | 0.50 |
| 51 | 11.57 | O 85% | 0.29 | −0.12 | 0.35 | 0.17 |
| 52 | 11.67 | O 84% | 0.39 | 0.08 | 0.40 | 0.29 |
| 53 | 11.76 | O 83% | 0.12 | 0.12 | 0.44 | 0.22 |
| 54 | 11.87 | O 83% | 0.12 | 0.05 | 0.33 | 0.17 |
| 55 | 13.25 | O 90% | 0.77 | 1.31 | 0.62 | 0.90 |
| 56 | 16.79 | O 53% | 0.64 | 1.35 | 0.51 | 0.83 |
| 57 | 17.21 | O 56% | 0.63 | 1.28 | 0.58 | 0.83 |
| 58 | 23.29 | O 71% | 0.18 | −0.23 | 0.60 | 0.18 |
| 59 | 23.32 | O 77% | −0.01 | −0.02 | 0.02 | 0.00 |
| 60 | 24.45 | O 74% | −0.09 | 0.06 | 0.00 | −0.01 |
| 61 | 25.76 | O 91% | 0.07 | 0.61 | −0.12 | 0.19 |
| 62 | 26.25 | O 64% | 0.16 | 0.61 | −0.06 | 0.24 |
| 63 | 27.46 | O 91% | 0.26 | 0.07 | 0.03 | 0.12 |
| 64 | 27.86 | O 76% | 0.30 | 0.20 | 0.15 | 0.21 |
| 65 | 28.05 | O 71% | 0.31 | 0.30 | 0.20 | 0.27 |
| 66 | 28.10 | O 73% | 0.25 | 0.08 | 0.13 | 0.15 |
| 67 | 28.22 | O 70% | 0.32 | 0.09 | 0.09 | 0.17 |
| 68 | 28.23 | O 72% | 0.32 | 0.22 | 0.09 | 0.21 |
| 69 | 28.27 | O 88% | 0.26 | 0.28 | 0.13 | 0.22 |
| 70 | 28.69 | O 69% | 0.23 | 0.36 | 0.24 | 0.28 |
| 71 | 28.87 | O 69% | 0.36 | 0.26 | 0.12 | 0.25 |
| 72 | 29.16 | O 83% | 0.17 | 0.23 | 0.17 | 0.19 |
| 73 | 29.25 | O 78% | 0.19 | 0.23 | 0.17 | 0.20 |
| 74 | 30.42 | O 72% | 0.00 | 0.19 | 0.19 | 0.13 |
| 75 | 30.60 | O 71% | 0.21 | 0.15 | 0.08 | 0.15 |

Over the whole mesh, with the branches numbered by frequency at each wave vector:

| Branch | Range (THz) | Mean γ | Its standard deviation | Heat capacity at 300 K (k) | Mostly |
| --- | --- | --- | --- | --- | --- |
| 1 | 0.58i to 1.28 | 6.34 | 20.25 | 0.933 | O 41% |
| 2 | 0.29 to 1.75 | 0.02 | 0.74 | 0.996 | O 42% |
| 3 | 0.49 to 1.98 | −0.50 | 0.92 | 0.994 | O 51% |
| 4 | 1.15 to 2.22 | −0.44 | 0.91 | 0.993 | O 54% |
| 5 | 1.37 to 2.31 | −0.30 | 0.81 | 0.992 | O 54% |
| 6 | 1.70 to 2.50 | 0.33 | 0.76 | 0.990 | O 50% |
| 7 | 2.04 to 2.61 | 0.02 | 0.61 | 0.988 | O 55% |
| 8 | 2.24 to 2.71 | 0.07 | 0.51 | 0.987 | O 54% |
| 9 | 2.37 to 2.95 | −0.10 | 0.64 | 0.985 | O 60% |
| 10 | 2.47 to 3.12 | 0.28 | 0.53 | 0.983 | O 58% |
| 11 | 2.66 to 3.28 | 0.52 | 0.42 | 0.981 | O 58% |
| 12 | 2.88 to 3.36 | 0.67 | 0.49 | 0.979 | O 63% |
| 13 | 3.06 to 3.45 | 0.77 | 0.53 | 0.978 | O 65% |
| 14 | 3.23 to 3.60 | 1.06 | 0.43 | 0.976 | O 65% |
| 15 | 3.37 to 3.73 | 1.15 | 0.33 | 0.974 | O 65% |
| 16 | 3.50 to 3.79 | 1.06 | 0.44 | 0.972 | O 65% |
| 17 | 3.65 to 3.98 | 1.34 | 0.30 | 0.970 | O 63% |
| 18 | 3.78 to 4.05 | 1.23 | 0.43 | 0.968 | O 63% |
| 19 | 3.92 to 4.19 | 1.26 | 0.52 | 0.965 | O 62% |
| 20 | 4.09 to 4.38 | 1.60 | 0.23 | 0.963 | O 63% |
| 21 | 4.20 to 4.65 | 1.60 | 0.21 | 0.959 | O 56% |
| 22 | 4.35 to 4.80 | 1.57 | 0.19 | 0.956 | O 54% |
| 23 | 4.63 to 4.94 | 1.74 | 0.17 | 0.953 | O 63% |
| 24 | 4.88 to 5.08 | 1.71 | 0.30 | 0.949 | O 62% |
| 25 | 4.98 to 5.21 | 1.55 | 0.19 | 0.946 | O 65% |
| 26 | 5.21 to 5.61 | 1.51 | 0.17 | 0.940 | O 64% |
| 27 | 5.49 to 5.86 | 1.40 | 0.19 | 0.934 | O 66% |
| 28 | 5.68 to 6.25 | 1.29 | 0.17 | 0.929 | O 68% |
| 29 | 6.05 to 6.72 | 1.48 | 0.16 | 0.918 | O 70% |
| 30 | 6.92 to 7.14 | 0.05 | 0.23 | 0.900 | O 88% |
| 31 | 7.13 to 7.23 | 0.13 | 0.16 | 0.897 | O 86% |
| 32 | 7.18 to 7.44 | 0.04 | 0.16 | 0.894 | O 83% |
| 33 | 7.29 to 7.65 | 0.06 | 0.26 | 0.891 | O 83% |
| 34 | 7.42 to 8.04 | 1.19 | 0.32 | 0.884 | O 78% |
| 35 | 7.66 to 8.24 | 0.74 | 0.15 | 0.875 | O 75% |
| 36 | 8.13 to 8.74 | 0.54 | 0.15 | 0.862 | O 74% |
| 37 | 9.64 to 9.71 | 0.12 | 0.01 | 0.822 | O 93% |
| 38 | 9.89 to 10.20 | 0.16 | 0.07 | 0.810 | O 91% |
| 39 | 10.17 to 10.47 | 0.03 | 0.11 | 0.801 | O 88% |
| 40 | 10.42 to 10.58 | 0.54 | 0.10 | 0.795 | O 90% |
| 41 | 10.55 to 10.78 | 0.19 | 0.11 | 0.790 | O 83% |
| 42 | 10.68 to 10.88 | 0.18 | 0.07 | 0.784 | O 87% |
| 43 | 10.76 to 10.98 | 0.20 | 0.06 | 0.781 | O 85% |
| 44 | 10.93 to 11.06 | 0.15 | 0.11 | 0.778 | O 85% |
| 45 | 10.98 to 11.11 | 0.16 | 0.06 | 0.775 | O 85% |
| 46 | 11.08 to 11.19 | 0.18 | 0.04 | 0.773 | O 86% |
| 47 | 11.13 to 11.25 | 0.18 | 0.07 | 0.771 | O 86% |
| 48 | 11.19 to 11.32 | 0.19 | 0.05 | 0.768 | O 86% |
| 49 | 11.30 to 11.44 | 0.24 | 0.05 | 0.765 | O 86% |
| 50 | 11.35 to 11.52 | 0.29 | 0.06 | 0.762 | O 86% |
| 51 | 11.46 to 11.64 | 0.27 | 0.06 | 0.758 | O 84% |
| 52 | 11.57 to 11.75 | 0.38 | 0.07 | 0.753 | O 85% |
| 53 | 11.69 to 11.87 | 0.35 | 0.11 | 0.750 | O 83% |
| 54 | 11.84 to 12.20 | 0.31 | 0.13 | 0.744 | O 80% |
| 55 | 13.25 to 13.92 | 0.85 | 0.05 | 0.684 | O 89% |
| 56 | 16.79 to 16.91 | 0.83 | 0.01 | 0.564 | O 52% |
| 57 | 17.18 to 17.22 | 0.87 | 0.01 | 0.552 | O 57% |
| 58 | 22.61 to 23.41 | 0.06 | 0.04 | 0.360 | O 75% |
| 59 | 23.31 to 23.97 | 0.13 | 0.06 | 0.341 | O 74% |
| 60 | 23.95 to 25.20 | 0.11 | 0.06 | 0.320 | O 74% |
| 61 | 25.77 to 25.89 | 0.18 | 0.00 | 0.283 | O 89% |
| 62 | 26.21 to 27.47 | 0.22 | 0.05 | 0.266 | O 66% |
| 63 | 27.46 to 27.71 | 0.12 | 0.01 | 0.243 | O 93% |
| 64 | 27.78 to 28.10 | 0.19 | 0.02 | 0.233 | O 78% |
| 65 | 27.94 to 28.14 | 0.19 | 0.03 | 0.232 | O 78% |
| 66 | 28.04 to 28.20 | 0.18 | 0.02 | 0.230 | O 76% |
| 67 | 28.16 to 28.53 | 0.18 | 0.03 | 0.226 | O 74% |
| 68 | 28.27 to 28.65 | 0.22 | 0.03 | 0.223 | O 72% |
| 69 | 28.36 to 28.78 | 0.23 | 0.02 | 0.220 | O 71% |
| 70 | 28.62 to 28.89 | 0.23 | 0.02 | 0.216 | O 72% |
| 71 | 28.87 to 29.08 | 0.20 | 0.02 | 0.213 | O 77% |
| 72 | 29.08 to 29.32 | 0.23 | 0.02 | 0.208 | O 80% |
| 73 | 29.25 to 30.35 | 0.15 | 0.03 | 0.191 | O 72% |
| 74 | 30.23 to 30.53 | 0.15 | 0.02 | 0.186 | O 71% |
| 75 | 30.52 to 31.17 | 0.16 | 0.02 | 0.179 | O 71% |

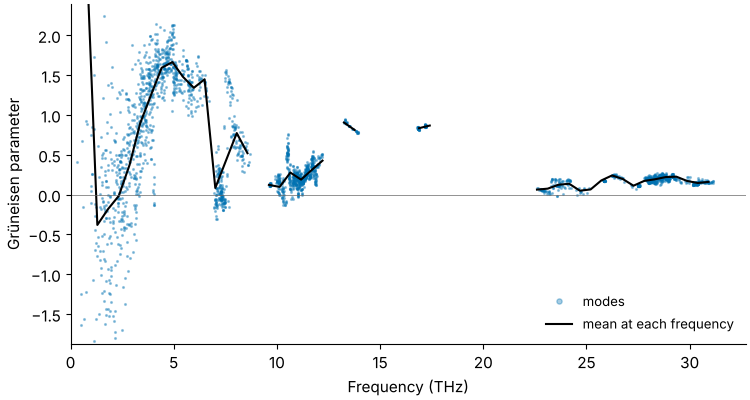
The volume Grüneisen parameters of 2,500 modes of S2 picked at random from the mesh, of which 29 lie outside the plot. A positive one softens as the crystal swells. Modes with a negative one hold 13.5% of the heat capacity at 300 K.

### Expansion to first order

Warming at a fixed cell builds up a thermal pressure, positive in compression, whose slope with temperature is Σ c·γᵢ/V over the modes, where c is a mode's heat capacity. Letting the cell yield turns that into α = S·Σ c·γ/V. At 300 K, Cv = 2.1762 k per atom and V = 15.272 Å³ per atom, so Cv/V = 1.9674 MPa/K.

| Direction | γ, weighted by heat capacity | Thermal pressure's slope (MPa/K) | α (10⁻⁶/K) |
| --- | --- | --- | --- |
| xx | 0.694 | 1.366 | 16.01 |
| yy | 0.624 | 1.227 | −2.77 |
| zz | 0.722 | 1.420 | 46.64 |
| yz | 0.000 | 0.000 | 0.00 |
| xz | −0.294 | −0.579 | −48.62 |
| xy | 0.000 | 0.000 | 0.00 |

The first three add up to a volume coefficient of 59.9×10⁻⁶/K, and the shears are engineering strains. The tensor's principal values are −2.8, 2.6, 60.1×10⁻⁶/K. Zero-point motion alone swells the static cell by 0.82% in volume. The heat capacity at constant pressure adds T·V·α·C·α, which is 0.0375 k per atom at 300 K.

| T (K) | γ = αBV/Cv | α along a (10⁻⁶/K) | along b | along c | α volume | Volume over the static one (%) | Cp (J/(K mol of atoms)) |
| --- | --- | --- | --- | --- | --- | --- | --- |
| 30 | 2.765 | 4.88 | −6.51 | 30.94 | 21.62 | 0.868 | 1.980 |
| 40 | 2.015 | 5.98 | −6.36 | 34.81 | 25.61 | 0.891 | 3.220 |
| 50 | 1.708 | 7.20 | −6.11 | 38.35 | 29.78 | 0.919 | 4.420 |
| 75 | 1.384 | 9.80 | −5.34 | 44.98 | 38.52 | 1.005 | 7.064 |
| 100 | 1.219 | 11.58 | −4.73 | 49.23 | 44.53 | 1.109 | 9.289 |
| 125 | 1.112 | 12.80 | −4.29 | 52.12 | 48.71 | 1.226 | 11.155 |
| 150 | 1.038 | 13.68 | −3.97 | 54.18 | 51.72 | 1.352 | 12.702 |
| 200 | 0.943 | 14.82 | −3.48 | 56.83 | 55.72 | 1.621 | 15.107 |
| 250 | 0.880 | 15.53 | −3.09 | 58.37 | 58.21 | 1.907 | 16.939 |
| 300 | 0.835 | 16.01 | −2.77 | 59.33 | 59.88 | 2.202 | 18.406 |
| 350 | 0.802 | 16.36 | −2.51 | 59.96 | 61.07 | 2.505 | 19.597 |
| 400 | 0.777 | 16.62 | −2.30 | 60.39 | 61.94 | 2.812 | 20.568 |
| 450 | 0.757 | 16.82 | −2.13 | 60.70 | 62.60 | 3.124 | 21.363 |
| 500 | 0.743 | 16.97 | −1.99 | 60.93 | 63.11 | 3.438 | 22.017 |

Under 30 K the mesh is too coarse for the few modes that count. By 600 K the strain from warming has passed 1.7% in the mean or 3% in one direction, and a theory of first order gives no value.

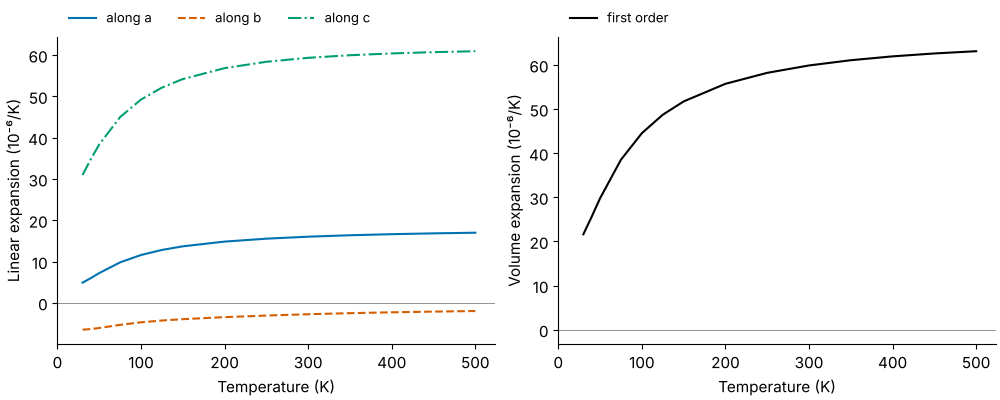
The coefficients of thermal expansion of S2, along the conventional cell's axes to first order (left) and of its volume (right). The first-order curves end before the strain from warming passes 1.7% in the mean or 3% in one direction.

### The quasi-harmonic approximation over volume

At each of these volumes the cell's shape and the atoms were relaxed in the static potential, and the phonons were calculated again. Energies are in meV per atom, the static one being measured from the static minimum.

| Change (%) | Volume (Å³/atom) | Static energy | Static pressure (GPa) | Lowest mode (THz) | Mean (THz) | Phonons' free energy at 0 K | 300 K | 600 K | 900 K | In the fit |
| --- | --- | --- | --- | --- | --- | --- | --- | --- | --- | --- |
| −3.5 | 14.738 | 1.74 | 1.095 | 0.21 | 12.138 | 75.30 | 41.68 | −49.88 | −177.01 | no |
| −2.0 | 14.967 | 0.55 | 0.589 | 0.19 | 12.082 | 74.95 | 40.96 | −51.18 | −178.92 | no |
| −1.0 | 15.119 | 0.13 | 0.284 | 0.23i | 12.046 | 74.73 | 40.44 | −52.11 | −180.27 | no |
| 0.0 | 15.272 | 0.00 | 0.000 | 0.57i | 12.010 | 74.51 | 40.10 | −52.63 | −180.95 | no |
| 1.0 | 15.425 | 0.13 | −0.266 | 0.76i | 11.976 | 74.30 | 39.77 | −53.11 | −181.58 | no |
| 2.0 | 15.578 | 0.50 | −0.520 | 0.86i | 11.941 | 74.09 | 39.44 | −53.64 | −182.28 | no |
| 3.5 | 15.807 | 1.51 | −0.880 | 0.92i | 11.892 | 73.78 | 38.88 | −54.58 | −183.61 | no |
| 5.0 | 16.036 | 3.01 | −1.227 | 0.91i | 11.843 | 73.48 | 38.20 | −55.83 | −185.48 | no |
| 7.0 | 16.341 | 5.79 | −1.683 | 0.74i | 11.780 | 73.08 | 37.23 | −57.71 | −188.33 | no |
| 9.5 | 16.723 | 10.45 | −2.224 | 0.64i | 11.695 | 72.55 | 35.86 | −60.28 | −192.18 | no |

Modes that are imaginary or under 0.1 THz are left out of the sums, and take their entropy with them. So the fit uses the longest run of volumes round the static one in which a real lowest mode keeps a third of its frequency, the share that is left out changes by under 0.05%, the cell relaxed, and the results lie on smooth curves.

Fewer than five volumes remain, or the least free energy lies outside them even at 0 K, so this route gives no value.

### Error bars

The first-order calculation was repeated with a supercell of 1050 atoms, a mesh of 10×6×6 and strains of ±1.0%. Its lowest mode is 0.60i THz. At 300 K the two runs give the following.

| Run | α along a (10⁻⁶/K) | along b | along c | α volume | γ = αBV/Cv | Static B (GPa) | Cp (J/(K mol of atoms)) | Entropy (J/(K mol of atoms)) |
| --- | --- | --- | --- | --- | --- | --- | --- | --- |
| Main | 16.01 | −2.77 | 59.33 | 59.88 | 0.84 | 27.45 | 18.41 | 22.18 |
| Repeated | 15.88 | −2.39 | 58.20 | 59.17 | 0.83 | 27.50 | 18.40 | 22.19 |

The potential was tested against r²SCAN+rVV10 in a cell of 25 atoms of S2, at rest and with every atom moved at random by about 0.06 Å along each axis, one way and then the opposite way. The part of the forces that changes sign is harmonic, and the part that keeps its sign is anharmonic.

| Part | DFT's rms force (eV/Å) | The potential's over DFT's, by least squares | Rms miss |
| --- | --- | --- | --- |
| Harmonic | 2.8065 | 1.00 | 2% |
| Anharmonic | 0.8365 | 0.98 | 3% |

Scaling each set of constants to match DFT gives a further row. The expansion goes as the cubic constants over the square of the harmonic ones, γ as their plain ratio, B as the harmonic ones, and the entropy as −1.5R times their logarithm.

| Value | Source | Arithmetic | Change |
| --- | --- | --- | --- |
| Volume expansion, first order (10⁻⁶/K) | supercell, mesh and strain | 59.17 − 59.88 | −0.71 |
| Volume expansion, first order (10⁻⁶/K) | the overall force ratio to DFT | 59.88 × (1.00²/0.98 − 1) | 1.22 |
| Grüneisen parameter, αBV/Cv | supercell, mesh and strain | 0.83 − 0.84 | −0.01 |
| Grüneisen parameter, αBV/Cv | the overall force ratio to DFT | 0.84 × (1.00/0.98 − 1) | 0.02 |
| Cp (J/(K mol of atoms)) | supercell, mesh and strain | 18.40 − 18.41 | −0.01 |
| Cp (J/(K mol of atoms)) | the expansion's bar | 2 × 1.41/65.42 × 0.31, which is Cp − Cv; 65.42 is the sum of the principal expansions without their signs | 0.01 |
| Vibrational entropy (J/(K mol of atoms)) | supercell, mesh and strain | 22.19 − 22.18 | 0.01 |
| Vibrational entropy (J/(K mol of atoms)) | the overall force ratio to DFT | 1.5R × ln 1.00 | 0.00 |
| Static bulk modulus (GPa) | supercell, mesh and strain | 27.50 − 27.45 | 0.05 |
| Static bulk modulus (GPa) | the overall force ratio to DFT | 27.45 × (1/1.00 − 1) | 0.00 |

A value's bar is the root of the sum of the squares of its changes, and at least one in the last place that is printed.

## The polymorph's values

| At 300 K | Value | Error bar | The bar covers |
| --- | --- | --- | --- |
| Volume expansion, first order (10⁻⁶/K) | 59.9 | ±1.4 | supercell, mesh and strain; the overall force ratio to DFT |
| Grüneisen parameter, αBV/Cv | 0.84 | ±0.02 | supercell, mesh and strain; the overall force ratio to DFT |
| Cp (J/(K mol of atoms)) | 18.41 | ±0.01 | supercell, mesh and strain; the expansion's bar |
| Vibrational entropy (J/(K mol of atoms)) | 22.18 | ±0.01 | supercell, mesh and strain; the overall force ratio to DFT |
| Static bulk modulus (GPa) | 27.4 | ±0.1 | supercell, mesh and strain; the overall force ratio to DFT |
| Cp (J/(g K)) | 0.557 | ±0.001 | supercell, mesh and strain; the expansion's bar |
| Debye temperature of the hot limit, from the mean square frequency (K) | 951 | not calculated | nothing |

The linear expansion of S2 at 300 K, to first order and in 10⁻⁶/K, is:

| Run | Along a | Along b | Along c | Least principal value | Middle | Greatest |
| --- | --- | --- | --- | --- | --- | --- |
| Main | 16.0 | −2.8 | 59.3 | −2.8 | 2.6 | 60.1 |
| Repeated with other settings | 15.9 | −2.4 | 58.2 | −2.4 | 2.6 | 58.9 |

As a test, six supercells were drawn from the harmonic phonons' own distribution of displacements, with zero-point motion. This is the rms force that the harmonic constants miss in them, as a share of the whole, at the first of 100, 300 and 600 K where it passes 40%. The test's supercell is smaller than the phonons', and has harmonic constants of its own. A large share need not shift an element's mean frequency much.

| T (K) | All atoms of S2 | O | Cr | La |
| --- | --- | --- | --- | --- |
| 600 | 48% | 55% | 37% | 51% |

No bar covers anharmonicity beyond the quasi-harmonic level or the functional's error. The test against DFT enters only as overall ratios of the forces in a fixed cell, and strains nothing, so the potential's error can be far over these bars, most of all in the bulk modulus. For S2 the route over volume gave too little to compare with, so the expansion's bar lacks the two theories' difference, which may be its largest part. With the force constants interpolated between the supercell's own wave vectors, S2 has imaginary modes down to 0.64i THz, which are left out of any sum that meets them. At q = (0, 0, −1/2) in the conventional cell's reciprocal axes, interpolation gives 0.64i THz, and a supercell that holds that wave vector gives 0.60i THz. So the structure may distort when cold, and values that hang on the lowest modes are unsure. In S2 48% of the rms force at 600 K isn't harmonic, so its values at that temperature and above are rough. No separate long-range electric term is added to the phonons, so the splitting of longitudinal from transverse optical modes is missing at Γ and rough near it. Values above room temperature assume that the phase survives.
